# The electronic structure of Al5Bi2Cl21, state by state (part 1 of 2)

The nominal charges in Al5Bi2Cl21 are Al +3, Bi +3 and Cl -1. A search with a learned interatomic potential found its low states, of which a few were chosen to stand for the rest. The states were relaxed in DFT (VASP 6.6.1, r²SCAN+rVV10, PAW, a cutoff of 600 eV, no spin-orbit coupling and no U), keeping their symmetry. They were picked by the potential's energies, as the lowest states of the close polymorphs and of some unlike ones, with samples of the orderings, so some low states are left out. The relaxations used a coarser k-mesh than the final energies and bands. A structure is given by its space group, its conventional cell in Å and degrees, and one atom of each site, with its Wyckoff position and fractional coordinates. Wave vectors and meshes refer to the primitive cell that was calculated, which isn't always the one printed. An atom's neighbours are those within 1.2 times the distance of its nearest, with each distance scaled by the two atoms' covalent radii, and any within the sum of those radii.

F1-1, one ordering of polymorph F1, has 56 atoms in the cell that was calculated.
Its relaxation, from the learned potential's structure, with the volume in Å³/atom, the pressure in GPa, the largest force in eV/Å and the energy in meV/atom above the last step's:
24.462 +0.86 0.195 +0.92
24.954 +0.51 0.197 +0.91
24.700 +0.08 0.021 0.00
Relaxed:
P1; a 10.136, b 10.767, c 13.074, α 87.6, β 89.6, γ 76.0
Al 0.271 0.934 0.327
Al 0.163 0.342 0.819
Al 0.749 0.064 0.683
Al 0.123 0.524 0.596
Al 0.384 0.376 0.007
Al 0.305 0.751 0.549
Al 0.713 0.244 0.456
Al 0.575 0.598 0.980
Al 0.976 0.118 0.862
Al 0.896 0.473 0.419
Bi 0.549 0.813 0.743
Bi 0.477 0.171 0.251
Bi 0.809 0.668 0.176
Bi 0.017 0.935 0.118
Cl 0.920 0.429 0.245
Cl 0.951 0.177 0.031
Cl 0.223 0.156 0.293
Cl 0.740 0.194 0.286
Cl 0.613 0.378 0.010
Cl 0.153 0.390 0.991
Cl 0.189 0.308 0.645
Cl 0.254 0.968 0.502
Cl 0.520 0.066 0.687
Cl 0.980 0.063 0.692
Cl 0.941 0.255 0.460
Cl 0.481 0.252 0.442
Cl 0.441 0.158 0.042
Cl 0.519 0.819 0.952
Cl 0.749 0.930 0.125
Cl 0.287 0.898 0.153
Cl 0.205 0.122 0.855
Cl 0.746 0.118 0.853
Cl 0.769 0.028 0.508
Cl 0.829 0.692 0.381
Cl 0.077 0.743 0.554
Cl 0.538 0.739 0.552
Cl 0.503 0.925 0.326
Cl 0.039 0.948 0.325
Cl 0.041 0.902 0.914
Cl 0.103 0.559 0.770
Cl 0.347 0.597 0.973
Cl 0.807 0.588 0.984
Cl 0.807 0.845 0.722
Cl 0.286 0.807 0.719
Cl 0.319 0.717 0.373
Cl 0.358 0.412 0.182
Cl 0.669 0.464 0.419
Cl 0.125 0.471 0.425
Cl 0.070 0.679 0.143
Cl 0.558 0.628 0.156
Cl 0.603 0.564 0.805
Cl 0.688 0.281 0.630
Cl 0.936 0.335 0.817
Cl 0.392 0.338 0.833
Cl 0.350 0.533 0.589
Cl 0.893 0.525 0.591
Al has 6 Cl at 2.30–2.35 Å; Bi has 6 Cl at 2.67–2.79 Å.
By those neighbours, the Al polyhedra share edges with one another and form isolated groups; the Bi polyhedra share edges with one another and form isolated groups. All the bonds between cations and anions together form sheets.

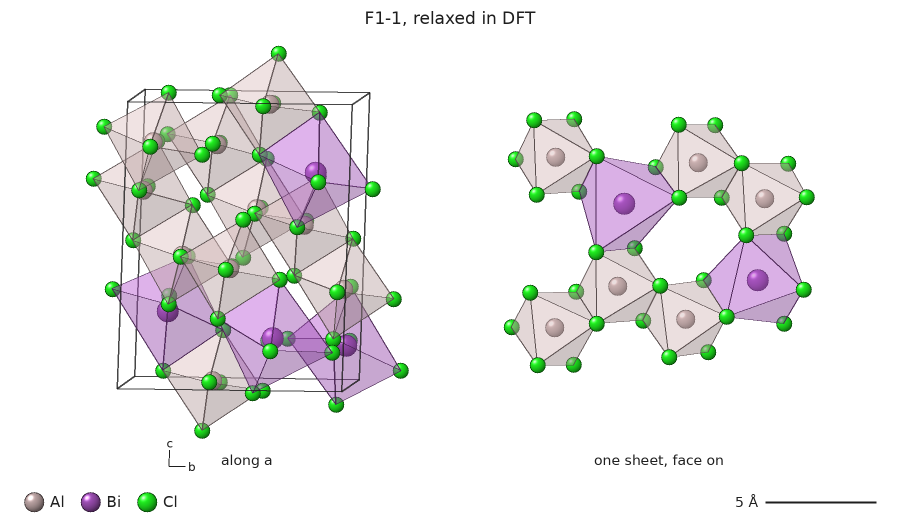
F1-1, relaxed in DFT, seen along a (left) and as one sheet, face on (right), with its conventional cell outlined. Polyhedra are drawn round Al and Bi.

Volume 24.70 Å³/atom. Energy 0.0 meV/atom above DFT's lowest, where the learned potential had 0.0 above its own lowest of these.
On the final k-mesh, 3×3×2, the largest force is 0.021 eV/Å.
The gap is 4.06 eV, and the smallest direct one 4.10 eV.
The valence top lies at k = (0.000, 0.333, 0.500) in the calculated cell's axes, and is 77% Cl p and 22% Bi s. Its inverse masses along x, y and z are 0.50, 0.15 and 0.06 per electron mass.
The conduction bottom lies at k = (-0.333, 0.333, 0.500) in the calculated cell's axes, and is 69% Bi p, 22% Cl p and 7% Cl s. Its inverse masses along x, y and z are 0.41, 0.34 and 0.18 per electron mass.
The relaxation and the bands in r²SCAN+rVV10 took 65.83 CPU core-hours.
In our DFT code, on that code's own k-mesh, r²SCAN without rVV10 gives a gap of 4.06 eV and the hybrid with 30.7% exact exchange 5.96 eV. That share is 1/ε∞, with ε∞ = 3.25 from r²SCAN's linear response for this state. Adding the shift gives 5.96 eV.
The bands nearest the valence top, in eV from it:
Γ: -0.54 -0.53 -0.50 -0.46 -0.20 -0.16 -0.10 -0.03 4.12 4.20 4.31 4.47 4.53 4.65 4.71 4.78
X: -0.55 -0.52 -0.50 -0.47 -0.19 -0.14 -0.12 -0.06 4.13 4.15 4.29 4.39 4.54 4.63 4.71 4.75
Y: -0.54 -0.51 -0.49 -0.48 -0.20 -0.13 -0.06 -0.01 4.15 4.18 4.30 4.46 4.53 4.63 4.74 4.77
Z: -0.53 -0.52 -0.51 -0.41 -0.22 -0.15 -0.03 0.01 4.12 4.16 4.31 4.49 4.55 4.64 4.72 4.76
R_2: -0.52 -0.50 -0.47 -0.44 -0.19 -0.15 -0.10 -0.08 4.04 4.26 4.30 4.38 4.53 4.64 4.74 4.74
T_2: -0.54 -0.51 -0.49 -0.46 -0.24 -0.12 -0.04 -0.01 4.13 4.14 4.32 4.50 4.55 4.66 4.68 4.75
U_2: -0.51 -0.49 -0.46 -0.42 -0.18 -0.15 -0.11 -0.04 4.07 4.25 4.30 4.39 4.53 4.62 4.71 4.75
V_2: -0.54 -0.53 -0.49 -0.45 -0.19 -0.14 -0.11 -0.07 4.11 4.16 4.30 4.39 4.56 4.62 4.70 4.77
0.2 of the way from Γ to X: -0.54 -0.52 -0.50 -0.47 -0.19 -0.16 -0.10 -0.03 4.12 4.20 4.31 4.46 4.54 4.64 4.71 4.77
0.4 of the way from Γ to X: -0.54 -0.51 -0.50 -0.47 -0.18 -0.14 -0.11 -0.04 4.12 4.18 4.30 4.44 4.55 4.63 4.71 4.76
0.6 of the way from Γ to X: -0.54 -0.51 -0.50 -0.47 -0.18 -0.13 -0.11 -0.06 4.12 4.17 4.30 4.42 4.55 4.62 4.72 4.75
0.8 of the way from Γ to X: -0.54 -0.52 -0.50 -0.47 -0.18 -0.13 -0.12 -0.06 4.13 4.16 4.29 4.40 4.55 4.62 4.72 4.75
0.2 of the way from Y to Γ: -0.54 -0.52 -0.49 -0.47 -0.20 -0.13 -0.06 -0.01 4.15 4.18 4.31 4.46 4.53 4.63 4.73 4.77
0.4 of the way from Y to Γ: -0.54 -0.53 -0.49 -0.47 -0.20 -0.12 -0.07 -0.02 4.14 4.19 4.31 4.46 4.53 4.64 4.73 4.77
0.6 of the way from Y to Γ: -0.54 -0.53 -0.49 -0.47 -0.20 -0.13 -0.09 -0.02 4.12 4.20 4.31 4.47 4.53 4.64 4.72 4.78
0.8 of the way from Y to Γ: -0.53 -0.53 -0.50 -0.46 -0.20 -0.15 -0.10 -0.03 4.12 4.20 4.31 4.47 4.53 4.65 4.71 4.78
0.2 of the way from Γ to Z: -0.53 -0.52 -0.50 -0.47 -0.20 -0.15 -0.10 -0.02 4.12 4.20 4.31 4.47 4.53 4.65 4.71 4.78
0.4 of the way from Γ to Z: -0.52 -0.52 -0.49 -0.46 -0.21 -0.14 -0.08 -0.01 4.12 4.19 4.31 4.48 4.54 4.65 4.71 4.77
0.6 of the way from Γ to Z: -0.53 -0.52 -0.50 -0.43 -0.22 -0.14 -0.06 -0.01 4.12 4.18 4.31 4.49 4.54 4.65 4.71 4.77
0.8 of the way from Γ to Z: -0.54 -0.52 -0.51 -0.41 -0.22 -0.14 -0.04 0.00 4.12 4.17 4.31 4.49 4.55 4.64 4.71 4.76
0.2 of the way from R_2 to Γ: -0.52 -0.49 -0.47 -0.44 -0.19 -0.14 -0.10 -0.07 4.06 4.25 4.30 4.39 4.53 4.63 4.73 4.74
0.4 of the way from R_2 to Γ: -0.52 -0.49 -0.46 -0.44 -0.19 -0.13 -0.09 -0.04 4.09 4.21 4.30 4.42 4.53 4.62 4.72 4.75
0.6 of the way from R_2 to Γ: -0.52 -0.49 -0.47 -0.45 -0.19 -0.12 -0.09 -0.04 4.14 4.17 4.31 4.45 4.52 4.63 4.72 4.76
0.8 of the way from R_2 to Γ: -0.52 -0.51 -0.49 -0.46 -0.19 -0.14 -0.10 -0.03 4.13 4.19 4.31 4.47 4.53 4.64 4.71 4.77
0.2 of the way from Γ to T_2: -0.53 -0.51 -0.49 -0.48 -0.21 -0.13 -0.10 -0.03 4.12 4.20 4.31 4.47 4.53 4.65 4.70 4.78
0.4 of the way from Γ to T_2: -0.54 -0.52 -0.49 -0.45 -0.22 -0.12 -0.08 -0.02 4.12 4.18 4.32 4.48 4.54 4.65 4.70 4.77
0.6 of the way from Γ to T_2: -0.55 -0.53 -0.49 -0.43 -0.23 -0.12 -0.05 -0.02 4.12 4.17 4.32 4.49 4.54 4.65 4.69 4.76
0.8 of the way from Γ to T_2: -0.55 -0.53 -0.49 -0.44 -0.23 -0.12 -0.04 -0.01 4.13 4.15 4.32 4.50 4.55 4.66 4.69 4.76
0.2 of the way from U_2 to Γ: -0.51 -0.50 -0.45 -0.42 -0.19 -0.14 -0.10 -0.04 4.08 4.24 4.30 4.41 4.53 4.62 4.71 4.75
0.4 of the way from U_2 to Γ: -0.51 -0.50 -0.46 -0.43 -0.19 -0.13 -0.09 -0.04 4.11 4.21 4.29 4.43 4.52 4.62 4.71 4.76
0.6 of the way from U_2 to Γ: -0.52 -0.50 -0.48 -0.44 -0.18 -0.13 -0.09 -0.04 4.14 4.18 4.30 4.46 4.52 4.63 4.71 4.77
0.8 of the way from U_2 to Γ: -0.53 -0.51 -0.50 -0.45 -0.18 -0.15 -0.10 -0.03 4.13 4.19 4.31 4.47 4.53 4.64 4.71 4.78
0.2 of the way from Γ to V_2: -0.54 -0.52 -0.50 -0.48 -0.20 -0.14 -0.10 -0.03 4.12 4.20 4.31 4.46 4.54 4.64 4.70 4.77
0.4 of the way from Γ to V_2: -0.54 -0.51 -0.49 -0.49 -0.20 -0.13 -0.10 -0.05 4.12 4.19 4.30 4.44 4.56 4.63 4.70 4.77
0.6 of the way from Γ to V_2: -0.54 -0.51 -0.50 -0.47 -0.20 -0.14 -0.09 -0.06 4.11 4.17 4.30 4.41 4.57 4.62 4.69 4.76
0.8 of the way from Γ to V_2: -0.55 -0.52 -0.50 -0.46 -0.19 -0.14 -0.10 -0.07 4.11 4.17 4.30 4.40 4.57 4.62 4.69 4.76
The density of states per eV and atom, smeared by 0.1 eV, against the energy in eV from the valence top. An orbital's share counts only what lies in the atoms' spheres. Energies with no states are left out. Columns: total, Al s, Al p, Cl p, Bi s, Bi p.
-5.8: 0.05 0.01 0.00 0.01 0.00 0.00
-5.6: 0.19 0.03 0.00 0.05 0.00 0.00
-5.4: 0.35 0.05 0.00 0.08 0.00 0.00
-5.2: 0.27 0.03 0.00 0.06 0.00 0.00
-5.0: 0.20 0.02 0.00 0.05 0.00 0.00
-4.8: 0.45 0.05 0.00 0.11 0.00 0.00
-4.6: 0.24 0.03 0.00 0.06 0.00 0.00
-4.4: 0.07 0.00 0.00 0.02 0.00 0.00
-4.2: 0.53 0.00 0.02 0.15 0.00 0.01
-4.0: 0.84 0.00 0.03 0.25 0.00 0.03
-3.8: 0.88 0.00 0.03 0.26 0.00 0.03
-3.6: 0.80 0.00 0.02 0.24 0.00 0.03
-3.4: 0.89 0.00 0.02 0.28 0.00 0.03
-3.2: 0.76 0.00 0.02 0.24 0.00 0.02
-3.0: 0.59 0.00 0.02 0.19 0.00 0.02
-2.8: 0.65 0.00 0.02 0.22 0.00 0.02
-2.6: 0.50 0.00 0.01 0.17 0.00 0.01
-2.4: 0.66 0.00 0.01 0.23 0.00 0.01
-2.2: 0.76 0.00 0.01 0.27 0.00 0.01
-2.0: 0.98 0.00 0.01 0.37 0.00 0.01
-1.8: 1.31 0.00 0.01 0.51 0.00 0.01
-1.6: 1.50 0.00 0.01 0.61 0.00 0.01
-1.4: 1.65 0.00 0.01 0.68 0.00 0.00
-1.2: 1.60 0.00 0.01 0.67 0.00 0.00
-1.0: 1.47 0.00 0.00 0.63 0.00 0.00
-0.8: 1.58 0.00 0.00 0.69 0.00 0.00
-0.6: 1.53 0.00 0.00 0.68 0.01 0.00
-0.4: 0.50 0.00 0.00 0.22 0.01 0.00
-0.2: 0.38 0.00 0.00 0.16 0.05 0.00
0.0: 0.31 0.00 0.00 0.13 0.04 0.00
0.2: 0.01 0.00 0.00 0.01 0.00 0.00
4.0: 0.11 0.00 0.00 0.01 0.00 0.04
4.2: 0.32 0.00 0.00 0.04 0.00 0.12
4.4: 0.30 0.00 0.00 0.04 0.00 0.12
4.6: 0.42 0.00 0.00 0.06 0.00 0.17
4.8: 0.46 0.00 0.00 0.07 0.00 0.18
5.0: 0.28 0.00 0.00 0.04 0.00 0.11
5.2: 0.17 0.00 0.00 0.02 0.00 0.07
5.4: 0.08 0.00 0.00 0.01 0.00 0.03
5.6: 0.03 0.01 0.00 0.00 0.00 0.00
5.8: 0.28 0.07 0.00 0.04 0.00 0.00
6.0: 0.53 0.13 0.00 0.08 0.00 0.01
6.2: 0.48 0.12 0.00 0.07 0.00 0.01
6.4: 0.39 0.10 0.00 0.06 0.00 0.00
6.6: 0.07 0.02 0.00 0.01 0.00 0.00
7.6: 0.01 0.00 0.00 0.00 0.00 0.00
7.8: 0.20 0.00 0.02 0.01 0.00 0.00
8.0: 0.49 0.00 0.05 0.02 0.00 0.00
8.2: 0.65 0.00 0.06 0.03 0.00 0.00
8.4: 0.76 0.00 0.07 0.03 0.00 0.01
8.6: 0.87 0.00 0.07 0.04 0.00 0.01
8.8: 0.91 0.00 0.07 0.05 0.00 0.01
9.0: 0.91 0.00 0.07 0.05 0.00 0.01
9.2: 0.96 0.00 0.07 0.06 0.00 0.01
9.4: 1.01 0.00 0.07 0.07 0.00 0.01
9.6: 0.97 0.00 0.07 0.07 0.00 0.01
9.8: 0.98 0.00 0.06 0.07 0.00 0.01
10.0: 0.92 0.00 0.05 0.07 0.00 0.01
10.2: 0.80 0.00 0.04 0.05 0.00 0.00
10.4: 0.71 0.00 0.03 0.05 0.00 0.00
10.6: 0.76 0.00 0.03 0.05 0.00 0.01
10.8: 0.79 0.00 0.03 0.06 0.00 0.01
11.0: 0.77 0.00 0.02 0.06 0.00 0.00
11.2: 0.78 0.00 0.02 0.06 0.00 0.00
11.4: 0.74 0.00 0.02 0.06 0.00 0.00
11.6: 0.71 0.00 0.02 0.05 0.00 0.00

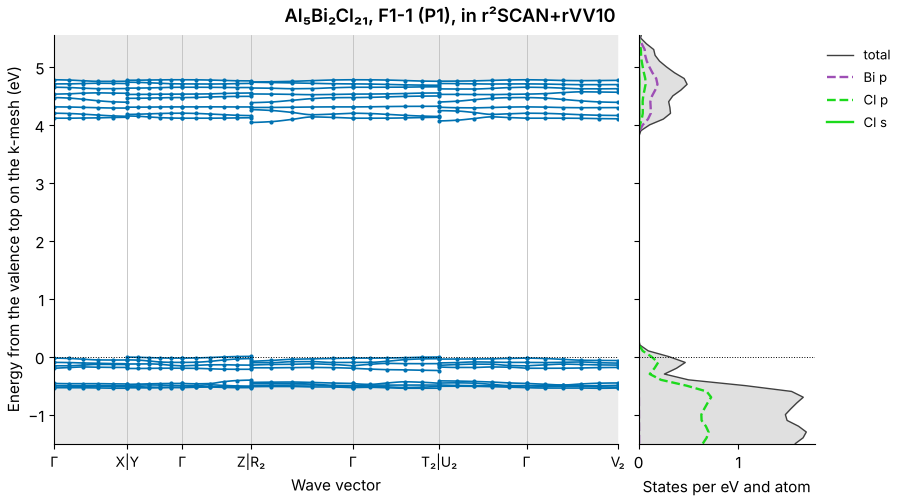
Bands and density of states of F1-1, in its cell of 56 atoms. The gap is 4.06 eV and indirect. The valence top lies at k = (0.00, 0.33, 0.50) in the calculated cell's axes with most weight on Cl p, and the conduction bottom at k = (-0.33, 0.33, 0.50) in the calculated cell's axes with most on Bi p. Dots are calculated levels and lines join them in order of energy; only 16 bands round the valence top were kept, and any others lie in the grey areas.

F1-28, an ordering of polymorph F1, has 56 atoms in the cell that was calculated.
Its relaxation, from the learned potential's structure, with the volume in Å³/atom, the pressure in GPa, the largest force in eV/Å and the energy in meV/atom above the last step's:
24.643 +4.68 5.014 +275.04
25.138 +4.33 4.973 +274.25
25.283 +3.68 4.256 +204.36
25.061 +3.39 3.676 +159.55
25.052 +2.93 3.098 +120.06
24.814 +2.73 2.708 +94.41
24.937 +2.11 2.031 +59.48
24.845 +1.86 1.774 +44.31
24.984 +1.39 1.327 +28.08
24.795 +1.13 1.070 +17.01
25.075 +0.78 0.779 +10.70
25.003 +0.58 0.498 +6.32
25.025 +0.35 0.371 +3.90
24.936 +0.18 0.287 +2.71
24.887 +0.01 0.287 +2.13
24.868 -0.04 0.410 +2.60
24.934 +0.06 0.427 +2.08
24.785 +0.24 0.506 +2.70
24.829 +0.07 0.213 +1.11
24.748 +0.06 0.252 +1.16
24.703 +0.12 0.323 +1.22
24.754 +0.09 0.308 +1.22
24.783 +0.08 0.146 +0.52
24.675 +0.11 0.196 +0.72
24.686 +0.09 0.291 +1.11
24.732 +0.10 0.144 +0.33
24.681 +0.10 0.221 +0.76
24.702 +0.08 0.094 +0.27
24.726 +0.08 0.203 +0.84
24.723 +0.11 0.140 +0.21
24.719 +0.09 0.090 +0.10
24.708 +0.08 0.077 +0.09
24.720 +0.09 0.055 +0.05
24.721 +0.09 0.059 +0.04
24.720 +0.10 0.057 +0.04
24.726 +0.08 0.049 +0.02
24.727 +0.09 0.041 +0.01
24.737 +0.11 0.057 +0.01
24.743 +0.07 0.025 0.00
Relaxed:
P1; a 10.196, b 10.866, c 12.943, α 86.5, β 89.3, γ 75.5
Al 0.241 0.943 0.295
Al 0.754 0.061 0.697
Al 0.700 0.244 0.465
Al 0.606 0.618 0.985
Al 0.972 0.078 0.894
Al 0.873 0.472 0.394
Al 0.828 0.662 0.168
Al 0.009 0.890 0.122
Al 0.424 0.397 0.030
Al 0.306 0.779 0.532
Bi 0.183 0.314 0.846
Bi 0.554 0.814 0.733
Bi 0.435 0.198 0.275
Bi 0.126 0.523 0.585
Cl 0.885 0.443 0.218
Cl 0.944 0.105 0.071
Cl 0.180 0.157 0.249
Cl 0.701 0.181 0.294
Cl 0.650 0.401 0.031
Cl 0.195 0.398 0.037
Cl 0.193 0.269 0.643
Cl 0.233 0.991 0.470
Cl 0.524 0.068 0.704
Cl 0.982 0.050 0.716
Cl 0.924 0.255 0.443
Cl 0.472 0.254 0.477
Cl 0.487 0.178 0.073
Cl 0.541 0.835 0.940
Cl 0.783 0.882 0.133
Cl 0.240 0.882 0.128
Cl 0.203 0.063 0.897
Cl 0.742 0.094 0.873
Cl 0.770 0.030 0.521
Cl 0.811 0.689 0.344
Cl 0.078 0.774 0.540
Cl 0.533 0.786 0.526
Cl 0.471 0.943 0.283
Cl 0.013 0.937 0.295
Cl 0.021 0.861 0.944
Cl 0.086 0.564 0.788
Cl 0.379 0.613 0.984
Cl 0.835 0.615 0.996
Cl 0.810 0.839 0.727
Cl 0.286 0.835 0.702
Cl 0.313 0.731 0.359
Cl 0.402 0.444 0.204
Cl 0.650 0.460 0.410
Cl 0.105 0.461 0.387
Cl 0.054 0.672 0.161
Cl 0.599 0.667 0.158
Cl 0.637 0.570 0.813
Cl 0.702 0.278 0.643
Cl 0.925 0.299 0.865
Cl 0.439 0.348 0.857
Cl 0.379 0.564 0.583
Cl 0.862 0.530 0.566
Al has 6 Cl at 2.30–2.36 Å; Bi has 6 Cl at 2.67–2.77 Å.
By those neighbours, the Al polyhedra share edges with one another and form chains; the Bi polyhedra share edges with one another and form isolated groups. All the bonds between cations and anions together form sheets.

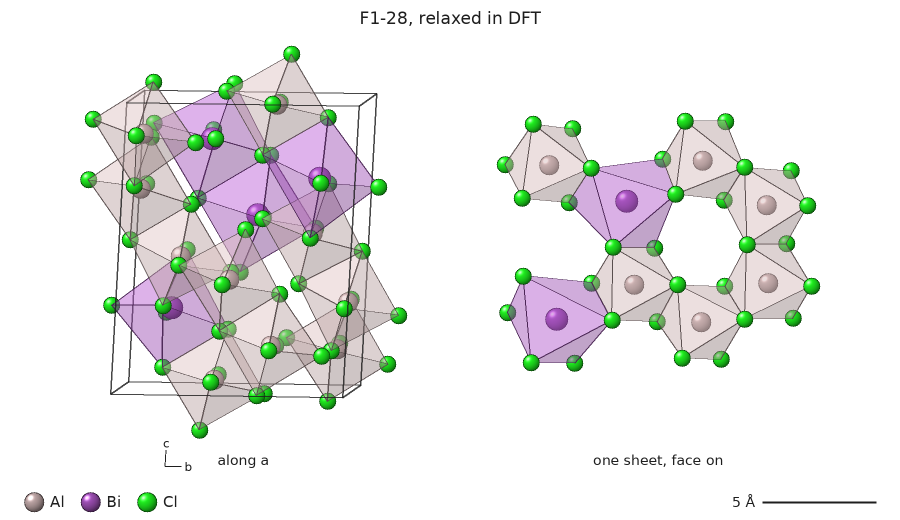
F1-28, relaxed in DFT, seen along a (left) and as one sheet, face on (right), with its conventional cell outlined. Polyhedra are drawn round Al and Bi.

Volume 24.74 Å³/atom. Energy +2.6 meV/atom above DFT's lowest, where the learned potential had +2.7 above its own lowest of these.
On the final k-mesh, 3×2×2, the largest force is 0.032 eV/Å.
The gap is 4.13 eV, and the smallest direct one 4.15 eV.
The valence top lies at k = (0.000, 0.500, 0.500) in the calculated cell's axes, and is 76% Cl p and 24% Bi s. Its inverse masses along x, y and z are 0.54, 0.30 and 0.13 per electron mass.
The conduction bottom lies at k = (0.333, 0.500, 0.500) in the calculated cell's axes, and is 68% Bi p, 23% Cl p and 7% Cl s. Its inverse masses along x, y and z are 0.16, 0.18 and 0.38 per electron mass.
The relaxation and the bands in r²SCAN+rVV10 took 14786 s on 60 CPU cores (Intel(R) Xeon(R) Processor).
In our DFT code, on that code's own k-mesh, r²SCAN without rVV10 gives a gap of 4.14 eV and the hybrid with 30.7% exact exchange 6.05 eV. That share is 1/ε∞, with ε∞ = 3.25 from r²SCAN's linear response for F1-1, since this one's own ε∞ wasn't calculated. Adding the shift gives 6.03 eV.
The density of states per eV and atom, smeared by 0.1 eV, against the energy in eV from the valence top. An orbital's share counts only what lies in the atoms' spheres. Energies with no states are left out. Columns: total, Al s, Al p, Bi s, Bi p, Cl p.
-5.8: 0.11 0.02 0.00 0.00 0.00 0.03
-5.6: 0.24 0.03 0.00 0.00 0.00 0.05
-5.4: 0.29 0.04 0.00 0.00 0.00 0.07
-5.2: 0.24 0.03 0.00 0.00 0.00 0.06
-5.0: 0.31 0.04 0.00 0.00 0.00 0.08
-4.8: 0.39 0.04 0.00 0.00 0.00 0.10
-4.6: 0.18 0.02 0.00 0.00 0.00 0.05
-4.4: 0.10 0.00 0.00 0.00 0.00 0.03
-4.2: 0.68 0.00 0.03 0.00 0.02 0.20
-4.0: 0.84 0.00 0.03 0.00 0.03 0.25
-3.8: 0.90 0.00 0.03 0.00 0.03 0.27
-3.6: 0.80 0.00 0.02 0.00 0.03 0.24
-3.4: 0.88 0.00 0.02 0.00 0.03 0.28
-3.2: 0.73 0.00 0.02 0.00 0.02 0.23
-3.0: 0.57 0.00 0.01 0.00 0.02 0.19
-2.8: 0.62 0.00 0.02 0.00 0.02 0.21
-2.6: 0.52 0.00 0.01 0.00 0.01 0.18
-2.4: 0.68 0.00 0.01 0.00 0.01 0.24
-2.2: 0.77 0.00 0.01 0.00 0.01 0.28
-2.0: 1.11 0.00 0.01 0.00 0.01 0.42
-1.8: 1.37 0.00 0.01 0.00 0.01 0.54
-1.6: 1.51 0.00 0.01 0.00 0.01 0.61
-1.4: 1.59 0.00 0.01 0.00 0.00 0.66
-1.2: 1.60 0.00 0.01 0.00 0.00 0.68
-1.0: 1.53 0.00 0.00 0.00 0.00 0.66
-0.8: 1.64 0.00 0.00 0.00 0.00 0.72
-0.6: 1.32 0.00 0.00 0.00 0.00 0.59
-0.4: 0.30 0.00 0.00 0.01 0.00 0.14
-0.2: 0.42 0.00 0.00 0.06 0.00 0.17
0.0: 0.26 0.00 0.00 0.03 0.00 0.11
0.2: 0.01 0.00 0.00 0.00 0.00 0.00
4.0: 0.06 0.00 0.00 0.00 0.02 0.01
4.2: 0.35 0.00 0.00 0.00 0.13 0.05
4.4: 0.41 0.00 0.00 0.00 0.16 0.06
4.6: 0.46 0.00 0.00 0.00 0.18 0.06
4.8: 0.30 0.00 0.00 0.00 0.12 0.04
5.0: 0.34 0.00 0.00 0.00 0.13 0.05
5.2: 0.13 0.00 0.00 0.00 0.05 0.02
5.4: 0.09 0.00 0.00 0.00 0.04 0.01
5.6: 0.07 0.02 0.00 0.00 0.00 0.01
5.8: 0.42 0.10 0.00 0.00 0.01 0.06
6.0: 0.57 0.14 0.00 0.00 0.01 0.08
6.2: 0.45 0.11 0.00 0.00 0.01 0.07
6.4: 0.27 0.07 0.00 0.00 0.00 0.04
6.6: 0.02 0.01 0.00 0.00 0.00 0.00
7.6: 0.05 0.00 0.01 0.00 0.00 0.00
7.8: 0.31 0.00 0.03 0.00 0.00 0.01
8.0: 0.54 0.00 0.05 0.00 0.00 0.02
8.2: 0.69 0.00 0.07 0.00 0.01 0.03
8.4: 0.73 0.00 0.06 0.00 0.01 0.03
8.6: 0.89 0.00 0.07 0.00 0.01 0.04
8.8: 0.95 0.00 0.07 0.00 0.01 0.05
9.0: 0.93 0.00 0.07 0.00 0.01 0.05
9.2: 0.99 0.00 0.07 0.00 0.01 0.06
9.4: 1.00 0.00 0.07 0.00 0.01 0.07

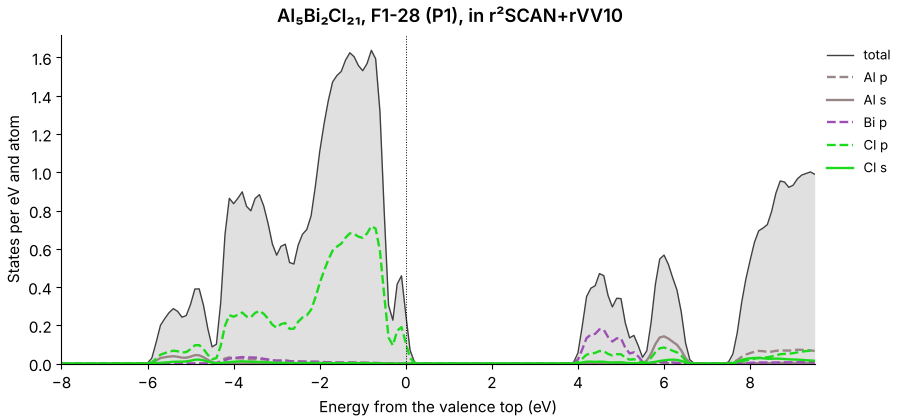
Density of states of F1-28, smeared by 0.1 eV. The gap on the k-mesh is 4.13 eV. The valence top has most weight on Cl p, and the conduction bottom on Bi p. No bands along a path were calculated for this cell of 56 atoms.

F1-3, an ordering of polymorph F1, has 56 atoms in the cell that was calculated.
Its relaxation, from the learned potential's structure, with the volume in Å³/atom, the pressure in GPa, the largest force in eV/Å and the energy in meV/atom above the last step's:
24.491 +0.86 0.202 +0.90
24.983 +0.51 0.204 +0.90
24.712 +0.08 0.019 0.00
Relaxed:
P1; a 10.158, b 10.767, c 13.055, α 87.5, β 89.7, γ 76.0
Al 0.279 0.968 0.303
Al 0.144 0.323 0.824
Al 0.557 0.831 0.730
Al 0.469 0.191 0.274
Al 0.844 0.651 0.192
Al 0.737 0.056 0.677
Al 0.106 0.507 0.598
Al 0.694 0.238 0.454
Al 0.961 0.096 0.861
Al 0.880 0.465 0.414
Bi 0.047 0.886 0.104
Bi 0.383 0.381 0.027
Bi 0.308 0.757 0.543
Bi 0.588 0.651 0.984
Cl 0.895 0.433 0.238
Cl 0.938 0.129 0.037
Cl 0.240 0.187 0.270
Cl 0.698 0.188 0.283
Cl 0.643 0.394 0.002
Cl 0.124 0.366 0.997
Cl 0.163 0.290 0.649
Cl 0.244 0.006 0.477
Cl 0.510 0.046 0.678
Cl 0.966 0.054 0.686
Cl 0.921 0.246 0.448
Cl 0.465 0.239 0.445
Cl 0.498 0.142 0.101
Cl 0.539 0.893 0.899
Cl 0.794 0.873 0.155
Cl 0.302 0.927 0.129
Cl 0.187 0.104 0.860
Cl 0.730 0.108 0.849
Cl 0.759 0.021 0.503
Cl 0.827 0.682 0.367
Cl 0.051 0.726 0.562
Cl 0.570 0.767 0.561
Cl 0.506 0.972 0.315
Cl 0.047 0.979 0.291
Cl 0.022 0.878 0.895
Cl 0.085 0.540 0.775
Cl 0.317 0.641 0.986
Cl 0.855 0.618 0.015
Cl 0.782 0.838 0.721
Cl 0.328 0.831 0.736
Cl 0.330 0.747 0.336
Cl 0.404 0.409 0.233
Cl 0.651 0.459 0.419
Cl 0.112 0.456 0.427
Cl 0.073 0.641 0.190
Cl 0.614 0.663 0.190
Cl 0.622 0.615 0.782
Cl 0.674 0.272 0.628
Cl 0.917 0.316 0.825
Cl 0.375 0.315 0.831
Cl 0.335 0.503 0.596
Cl 0.876 0.511 0.586
Al has 6 Cl at 2.30–2.35 Å; Bi has 6 Cl at 2.68–2.78 Å.
By those neighbours, the Al polyhedra share edges with one another and form isolated groups; the Bi polyhedra share edges with one another and form isolated groups. All the bonds between cations and anions together form sheets.

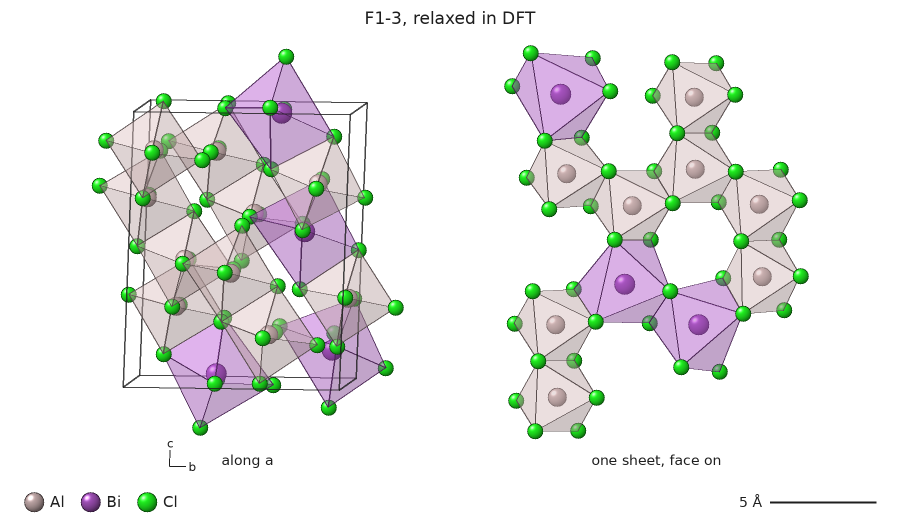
F1-3, relaxed in DFT, seen along a (left) and as one sheet, face on (right), with its conventional cell outlined. Polyhedra are drawn round Al and Bi.

Volume 24.71 Å³/atom. Energy +0.4 meV/atom above DFT's lowest, where the learned potential had +0.5 above its own lowest of these.
On the final k-mesh, 3×3×2, the largest force is 0.018 eV/Å.
The gap is 4.08 eV, and the smallest direct one 4.13 eV.
The valence top lies at k = (0.000, 0.000, 0.500) in the calculated cell's axes, and is 77% Cl p and 23% Bi s. Its inverse masses along x, y and z are 0.38, 0.04 and 0.30 per electron mass.
The conduction bottom lies at k = (-0.333, 0.333, 0.500) in the calculated cell's axes, and is 68% Bi p, 22% Cl p and 7% Cl s. Its inverse masses along x, y and z are 0.39, 0.29 and 0.20 per electron mass.
The relaxation and the bands in r²SCAN+rVV10 took 44.93 CPU core-hours.
In our DFT code, on that code's own k-mesh, r²SCAN without rVV10 gives a gap of 4.09 eV and the hybrid with 30.7% exact exchange 6.00 eV. That share is 1/ε∞, with ε∞ = 3.25 from r²SCAN's linear response for F1-1. Adding the shift gives 5.99 eV.
The density of states per eV and atom, smeared by 0.1 eV, against the energy in eV from the valence top. An orbital's share counts only what lies in the atoms' spheres. Energies with no states are left out. Columns: total, Al s, Cl p, Bi s, Bi p.
-5.8: 0.06 0.01 0.01 0.00 0.00
-5.6: 0.18 0.03 0.04 0.00 0.00
-5.4: 0.35 0.05 0.08 0.00 0.00
-5.2: 0.19 0.02 0.05 0.00 0.00
-5.0: 0.32 0.04 0.08 0.00 0.00
-4.8: 0.40 0.04 0.10 0.00 0.00
-4.6: 0.26 0.03 0.06 0.00 0.00
-4.4: 0.07 0.00 0.02 0.00 0.00
-4.2: 0.50 0.00 0.15 0.00 0.01
-4.0: 0.85 0.00 0.25 0.00 0.03
-3.8: 0.89 0.00 0.26 0.00 0.03
-3.6: 0.80 0.00 0.24 0.00 0.03
-3.4: 0.86 0.00 0.26 0.00 0.03
-3.2: 0.80 0.00 0.25 0.00 0.02
-3.0: 0.61 0.00 0.20 0.00 0.02
-2.8: 0.65 0.00 0.22 0.00 0.02
-2.6: 0.46 0.00 0.16 0.00 0.01
-2.4: 0.65 0.00 0.23 0.00 0.01
-2.2: 0.77 0.00 0.28 0.00 0.01
-2.0: 0.97 0.00 0.36 0.00 0.01
-1.8: 1.31 0.00 0.51 0.00 0.01
-1.6: 1.50 0.00 0.60 0.00 0.01
-1.4: 1.64 0.00 0.68 0.00 0.00
-1.2: 1.63 0.00 0.69 0.00 0.00
-1.0: 1.45 0.00 0.62 0.00 0.00
-0.8: 1.53 0.00 0.67 0.00 0.00
-0.6: 1.59 0.00 0.71 0.01 0.00
-0.4: 0.53 0.00 0.24 0.00 0.00
-0.2: 0.36 0.00 0.15 0.04 0.00
0.0: 0.34 0.00 0.14 0.04 0.00
0.2: 0.01 0.00 0.01 0.00 0.00
4.0: 0.07 0.00 0.01 0.00 0.03
4.2: 0.32 0.00 0.04 0.00 0.12
4.4: 0.32 0.00 0.04 0.00 0.12
4.6: 0.44 0.00 0.06 0.00 0.17
4.8: 0.44 0.00 0.06 0.00 0.17
5.0: 0.31 0.00 0.05 0.00 0.12
5.2: 0.14 0.00 0.02 0.00 0.06
5.4: 0.10 0.00 0.01 0.00 0.04
5.6: 0.02 0.01 0.00 0.00 0.00
5.8: 0.28 0.07 0.04 0.00 0.00
6.0: 0.53 0.13 0.08 0.00 0.01

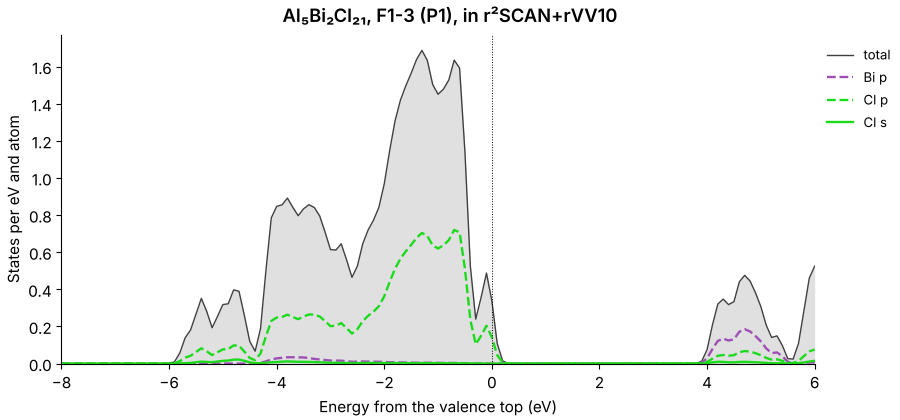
Density of states of F1-3, smeared by 0.1 eV. The gap on the k-mesh is 4.08 eV. The valence top has most weight on Cl p, and the conduction bottom on Bi p. No bands along a path were calculated for this cell of 56 atoms.

F1-51, an ordering of polymorph F1, has 56 atoms in the cell that was calculated.
The relaxation didn't finish. Its last structure:
P1; a 10.161, b 10.912, c 12.974, α 86.2, β 89.5, γ 75.5
Al 0.240 0.934 0.308
Al 0.160 0.335 0.829
Al 0.758 0.056 0.702
Al 0.115 0.526 0.604
Al 0.693 0.226 0.468
Al 0.613 0.626 0.983
Al 0.985 0.103 0.882
Al 0.843 0.684 0.154
Al 0.025 0.910 0.110
Al 0.296 0.750 0.540
Bi 0.563 0.805 0.727
Bi 0.442 0.177 0.277
Bi 0.865 0.488 0.405
Bi 0.414 0.384 0.019
Cl 0.914 0.467 0.202
Cl 0.967 0.127 0.060
Cl 0.184 0.155 0.275
Cl 0.709 0.169 0.298
Cl 0.672 0.412 0.038
Cl 0.150 0.382 0.000
Cl 0.166 0.310 0.652
Cl 0.223 0.965 0.485
Cl 0.528 0.057 0.710
Cl 0.986 0.058 0.709
Cl 0.919 0.238 0.456
Cl 0.467 0.215 0.479
Cl 0.486 0.132 0.075
Cl 0.543 0.841 0.928
Cl 0.798 0.902 0.107
Cl 0.255 0.899 0.133
Cl 0.211 0.115 0.870
Cl 0.754 0.109 0.873
Cl 0.771 0.014 0.528
Cl 0.818 0.733 0.325
Cl 0.070 0.742 0.558
Cl 0.526 0.737 0.528
Cl 0.470 0.926 0.308
Cl 0.012 0.945 0.286
Cl 0.054 0.887 0.933
Cl 0.102 0.553 0.780
Cl 0.381 0.635 0.985
Cl 0.840 0.634 0.983
Cl 0.819 0.841 0.745
Cl 0.296 0.809 0.711
Cl 0.293 0.719 0.362
Cl 0.359 0.429 0.218
Cl 0.614 0.438 0.418
Cl 0.130 0.472 0.432
Cl 0.069 0.690 0.143
Cl 0.612 0.683 0.152
Cl 0.632 0.565 0.815
Cl 0.691 0.269 0.643
Cl 0.935 0.321 0.842
Cl 0.390 0.329 0.820
Cl 0.342 0.535 0.592
Cl 0.881 0.545 0.605
Al has 6 Cl at 2.30–2.35 Å; Bi has 6 Cl at 2.66–2.79 Å.
By those neighbours, the Al polyhedra share edges with one another and form chains; the Bi polyhedra share edges with one another and form isolated groups. All the bonds between cations and anions together form sheets.
Volume 24.81 Å³/atom. Energy +4.4 meV/atom above DFT's lowest, where the learned potential had +4.3 above its own lowest of these.
On the final k-mesh, 3×2×2, the largest force is 0.048 eV/Å.
The gap is 4.11 eV, and the smallest direct one 4.15 eV.
The valence top lies at k = (0.000, 0.500, 0.000) in the calculated cell's axes, and is 75% Cl p and 24% Bi s. Its inverse masses along x, y and z are 0.43, 0.48 and 0.22 per electron mass.
The conduction bottom lies at k = (0.333, 0.500, 0.500) in the calculated cell's axes, and is 68% Bi p, 23% Cl p and 6% Cl s. Its inverse masses along x, y and z are 0.09, 0.15 and 0.31 per electron mass.
The relaxation and the bands in r²SCAN+rVV10 took 10726 s on 60 CPU cores (Intel(R) Xeon(R) Processor).
In our DFT code, on that code's own k-mesh, r²SCAN without rVV10 gives a gap of 4.13 eV and the hybrid with 30.7% exact exchange 6.03 eV. That share is 1/ε∞, with ε∞ = 3.25 from r²SCAN's linear response for F1-1, since this one's own ε∞ wasn't calculated. Adding the shift gives 6.01 eV.

F1-SQS, a special quasirandom structure of polymorph F1, has 56 atoms in the cell that was calculated.
Its relaxation, from the learned potential's structure, with the volume in Å³/atom, the pressure in GPa, the largest force in eV/Å and the energy in meV/atom above the last step's:
24.447 +0.86 0.162 +0.95
24.939 +0.50 0.161 +0.95
24.666 +0.09 0.024 0.00
Relaxed:
P-1; a 10.124, b 10.699, c 13.059, α 88.4, β 88.8, γ 77.7
Al 2i 0.883 0.970 0.413
Al 2i 0.283 0.447 0.326
Al 2i 0.158 0.852 0.809
Al 2i 0.533 0.321 0.722
Al 2i 0.308 0.260 0.545
Bi 2i 0.955 0.609 0.875
Bi 2i 0.402 0.858 0.022
Cl 2i 0.601 0.106 0.773
Cl 2i 0.668 0.770 0.630
Cl 2i 0.927 0.856 0.811
Cl 2i 0.386 0.851 0.813
Cl 2i 0.345 0.041 0.576
Cl 2i 0.885 0.030 0.583
Cl 2i 0.896 0.932 0.238
Cl 2i 0.956 0.643 0.085
Cl 2i 0.240 0.666 0.287
Cl 2i 0.696 0.687 0.284
Cl 2i 0.661 0.886 0.000
Cl 2i 0.135 0.885 0.985
Cl 2i 0.175 0.815 0.635
Cl 2i 0.253 0.478 0.501
Cl 2i 0.492 0.537 0.671
Cl 2i 0.949 0.546 0.679
Cl 2i 0.920 0.752 0.450
Cl 2i 0.461 0.743 0.447
Cl 2i 0.497 0.619 0.109
Cl 2i 0.788 0.369 0.159
Cl 2i 0.310 0.394 0.155
Al has 6 Cl at 2.31–2.34 Å; Bi has 6 Cl at 2.66–2.78 Å.
By those neighbours, the Al polyhedra share edges with one another and form chains; the Bi polyhedra share edges with one another and form isolated groups. All the bonds between cations and anions together form sheets.

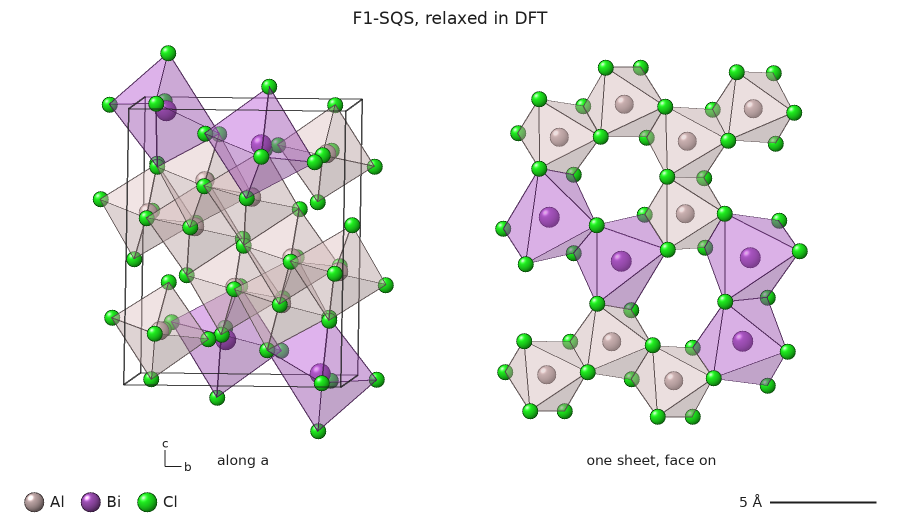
F1-SQS, relaxed in DFT, seen along a (left) and as one sheet, face on (right), with its conventional cell outlined. Polyhedra are drawn round Al and Bi.

Volume 24.67 Å³/atom. Energy +2.1 meV/atom above DFT's lowest, where the learned potential had +1.7 above its own lowest of these.
On the final k-mesh, 3×3×2, the largest force is 0.025 eV/Å.
The gap is 3.90 eV, and the smallest direct one 3.94 eV.
The valence top lies at k = (0.000, 0.333, 0.500) in the calculated cell's axes, and is 76% Cl p and 24% Bi s. Its inverse masses along x, y and z are 0.38, 0.20 and 0.21 per electron mass.
The conduction bottom lies at k = (-0.333, 0.333, 0.500) in the calculated cell's axes, and is 70% Bi p, 22% Cl p and 6% Cl s. Its inverse masses along x, y and z are 0.29, 0.30 and 0.09 per electron mass.
The relaxation and the bands in r²SCAN+rVV10 took 38.73 CPU core-hours.
In our DFT code, on that code's own k-mesh, r²SCAN without rVV10 gives a gap of 3.90 eV and the hybrid with 30.7% exact exchange 5.79 eV. That share is 1/ε∞, with ε∞ = 3.25 from r²SCAN's linear response for F1-1. Adding the shift gives 5.79 eV.
The density of states per eV and atom, smeared by 0.1 eV, against the energy in eV from the valence top. An orbital's share counts only what lies in the atoms' spheres. Energies with no states are left out. Columns: total, Al s, Cl p, Bi s, Bi p.
-6.0: 0.01 0.00 0.00 0.00 0.00
-5.8: 0.14 0.02 0.03 0.00 0.00
-5.6: 0.22 0.03 0.05 0.00 0.00
-5.4: 0.31 0.04 0.07 0.00 0.00
-5.2: 0.21 0.03 0.05 0.00 0.00
-5.0: 0.26 0.03 0.06 0.00 0.00
-4.8: 0.44 0.05 0.11 0.00 0.00
-4.6: 0.18 0.02 0.04 0.00 0.00
-4.4: 0.13 0.00 0.04 0.00 0.00
-4.2: 0.71 0.00 0.21 0.00 0.02
-4.0: 0.83 0.00 0.24 0.00 0.03
-3.8: 0.86 0.00 0.26 0.00 0.03
-3.6: 0.80 0.00 0.24 0.00 0.03
-3.4: 0.86 0.00 0.27 0.00 0.03
-3.2: 0.75 0.00 0.24 0.00 0.02
-3.0: 0.58 0.00 0.19 0.00 0.02
-2.8: 0.61 0.00 0.21 0.00 0.02
-2.6: 0.51 0.00 0.18 0.00 0.01
-2.4: 0.69 0.00 0.25 0.00 0.01
-2.2: 0.81 0.00 0.30 0.00 0.01
-2.0: 1.04 0.00 0.40 0.00 0.01
-1.8: 1.40 0.00 0.55 0.00 0.01
-1.6: 1.48 0.00 0.60 0.00 0.00
-1.4: 1.66 0.00 0.69 0.00 0.00
-1.2: 1.61 0.00 0.68 0.00 0.00
-1.0: 1.47 0.00 0.63 0.00 0.00
-0.8: 1.60 0.00 0.70 0.00 0.00
-0.6: 1.37 0.00 0.61 0.00 0.00
-0.4: 0.34 0.00 0.15 0.01 0.00
-0.2: 0.38 0.00 0.16 0.05 0.00
0.0: 0.23 0.00 0.10 0.03 0.00
0.2: 0.01 0.00 0.00 0.00 0.00
3.8: 0.06 0.00 0.01 0.00 0.02
4.0: 0.20 0.00 0.02 0.00 0.08
4.2: 0.31 0.00 0.04 0.00 0.12
4.4: 0.27 0.00 0.04 0.00 0.11
4.6: 0.28 0.00 0.04 0.00 0.11
4.8: 0.41 0.00 0.06 0.00 0.16
5.0: 0.29 0.00 0.04 0.00 0.12
5.2: 0.16 0.00 0.03 0.00 0.06
5.4: 0.14 0.00 0.02 0.00 0.06
5.6: 0.11 0.02 0.01 0.00 0.01
5.8: 0.40 0.10 0.06 0.00 0.01
6.0: 0.51 0.13 0.08 0.00 0.01

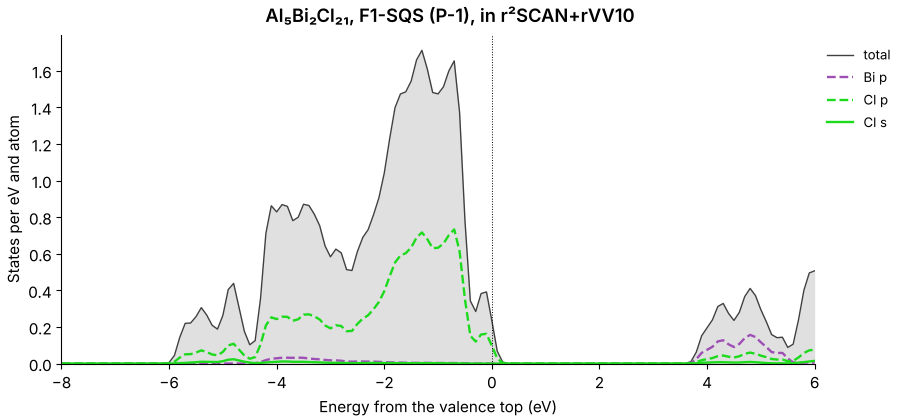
Density of states of F1-SQS, smeared by 0.1 eV. The gap on the k-mesh is 3.90 eV. The valence top has most weight on Cl p, and the conduction bottom on Bi p. No bands along a path were calculated for this cell of 56 atoms.

F2-1, one ordering of polymorph F2, has 56 atoms in the cell that was calculated.
Its relaxation, from the learned potential's structure, with the volume in Å³/atom, the pressure in GPa, the largest force in eV/Å and the energy in meV/atom above the last step's:
24.608 +0.89 0.371 +2.46
25.103 +0.53 0.359 +2.56
24.770 +0.14 0.096 +0.52
24.769 +0.03 0.042 +0.20
24.750 0.00 0.045 +0.05
24.753 +0.08 0.036 0.00
Relaxed:
P-1; a 10.534, b 10.598, c 12.997, α 99.5, β 98.3, γ 100.1
Al 2i 0.809 0.104 0.805
Al 2i 0.483 0.107 0.807
Al 2i 0.380 0.368 0.936
Al 2i 0.050 0.366 0.936
Al 2i 0.739 0.162 0.330
Bi 2i 0.102 0.193 0.352
Bi 2i 0.673 0.473 0.475
Cl 2i 0.890 0.034 0.382
Cl 2i 0.228 0.492 0.886
Cl 2i 0.018 0.755 0.235
Cl 2i 0.656 0.752 0.234
Cl 2i 0.470 0.336 0.540
Cl 2i 0.661 0.238 0.764
Cl 2i 0.915 0.511 0.895
Cl 2i 0.574 0.010 0.367
Cl 2i 0.245 0.003 0.371
Cl 2i 0.552 0.511 0.894
Cl 2i 0.095 0.695 0.718
Cl 2i 0.485 0.776 0.022
Cl 2i 0.127 0.339 0.552
Cl 2i 0.787 0.272 0.506
Cl 2i 0.120 0.778 0.023
Cl 2i 0.633 0.981 0.856
Cl 2i 0.797 0.758 0.014
Cl 2i 0.064 0.046 0.154
Cl 2i 0.737 0.586 0.681
Cl 2i 0.401 0.703 0.716
Cl 2i 0.688 0.042 0.159
Al has 6 Cl at 2.31–2.36 Å; Bi has 6 Cl at 2.68–2.77 Å.
By those neighbours, the Al polyhedra share edges with one another and form chains; the Bi polyhedra share edges with one another and form isolated groups. All the bonds between cations and anions together form sheets.

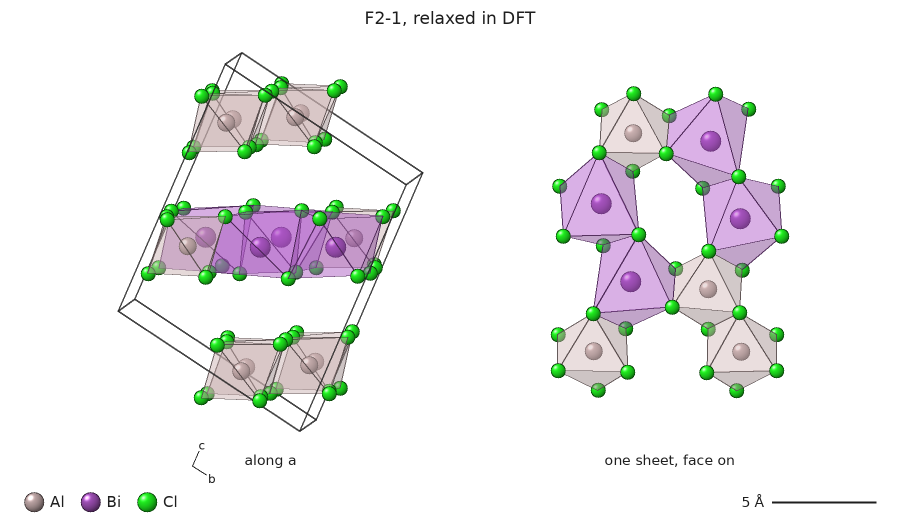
F2-1, relaxed in DFT, seen along a (left) and as one sheet, face on (right), with its conventional cell outlined. Polyhedra are drawn round Al and Bi.

Volume 24.75 Å³/atom. Energy +1.9 meV/atom above DFT's lowest, where the learned potential had +0.1 above its own lowest of these.
On the final k-mesh, 3×3×2, the largest force is 0.059 eV/Å.
The gap is 3.91 eV, and the smallest direct one 3.95 eV.
The valence top lies at k = (-0.333, 0.333, 0.000) in the calculated cell's axes, and is 74% Cl p and 25% Bi s. Its inverse masses along x, y and z are 0.15, 0.13 and 0.04 per electron mass.
The conduction bottom lies at k = (0.000, 0.000, 0.500) in the calculated cell's axes, and is 71% Bi p, 20% Cl p and 7% Cl s. Its inverse masses along x, y and z are 0.68, 0.07 and 0.26 per electron mass.
The relaxation and the bands in r²SCAN+rVV10 took 57.93 CPU core-hours.
In our DFT code, on that code's own k-mesh, r²SCAN without rVV10 gives a gap of 3.93 eV and the hybrid with 30.7% exact exchange 5.80 eV. That share is 1/ε∞, with ε∞ = 3.25 from r²SCAN's linear response for F1-1, since this one's own ε∞ wasn't calculated. Adding the shift gives 5.78 eV.
The density of states per eV and atom, smeared by 0.1 eV, against the energy in eV from the valence top. An orbital's share counts only what lies in the atoms' spheres. Energies with no states are left out. Columns: total, Al s, Cl p, Bi s, Bi p.
-5.8: 0.10 0.01 0.02 0.00 0.00
-5.6: 0.21 0.03 0.05 0.00 0.00
-5.4: 0.29 0.04 0.07 0.00 0.00
-5.2: 0.15 0.02 0.04 0.00 0.00
-5.0: 0.28 0.03 0.07 0.00 0.00
-4.8: 0.35 0.04 0.09 0.00 0.00
-4.6: 0.33 0.04 0.08 0.00 0.00
-4.4: 0.10 0.01 0.03 0.00 0.00
-4.2: 0.43 0.00 0.13 0.00 0.01
-4.0: 0.76 0.00 0.22 0.00 0.02
-3.8: 0.83 0.00 0.25 0.00 0.03
-3.6: 0.80 0.00 0.24 0.00 0.03
-3.4: 0.86 0.00 0.26 0.00 0.03
-3.2: 0.83 0.00 0.26 0.00 0.03
-3.0: 0.66 0.00 0.21 0.00 0.02
-2.8: 0.60 0.00 0.20 0.00 0.02
-2.6: 0.56 0.00 0.19 0.00 0.02
-2.4: 0.55 0.00 0.19 0.00 0.01
-2.2: 0.77 0.00 0.28 0.00 0.01
-2.0: 0.90 0.00 0.33 0.00 0.01
-1.8: 1.24 0.00 0.48 0.00 0.01
-1.6: 1.41 0.00 0.56 0.00 0.00
-1.4: 1.49 0.00 0.61 0.00 0.00
-1.2: 1.67 0.00 0.70 0.00 0.00
-1.0: 1.58 0.00 0.67 0.00 0.00
-0.8: 1.60 0.00 0.69 0.00 0.00
-0.6: 1.74 0.00 0.77 0.00 0.00
-0.4: 0.70 0.00 0.32 0.00 0.00
-0.2: 0.34 0.00 0.14 0.04 0.00
0.0: 0.37 0.00 0.15 0.05 0.00
0.2: 0.02 0.00 0.01 0.00 0.00
3.8: 0.03 0.00 0.00 0.00 0.01
4.0: 0.19 0.00 0.02 0.00 0.07
4.2: 0.23 0.00 0.03 0.00 0.09
4.4: 0.37 0.00 0.05 0.00 0.14
4.6: 0.24 0.00 0.03 0.00 0.09
4.8: 0.13 0.00 0.02 0.00 0.05
5.0: 0.47 0.00 0.07 0.00 0.19
5.2: 0.29 0.00 0.04 0.00 0.11
5.4: 0.07 0.00 0.01 0.00 0.03
5.6: 0.12 0.00 0.02 0.00 0.04
5.8: 0.26 0.06 0.04 0.00 0.01
6.0: 0.50 0.13 0.07 0.00 0.01

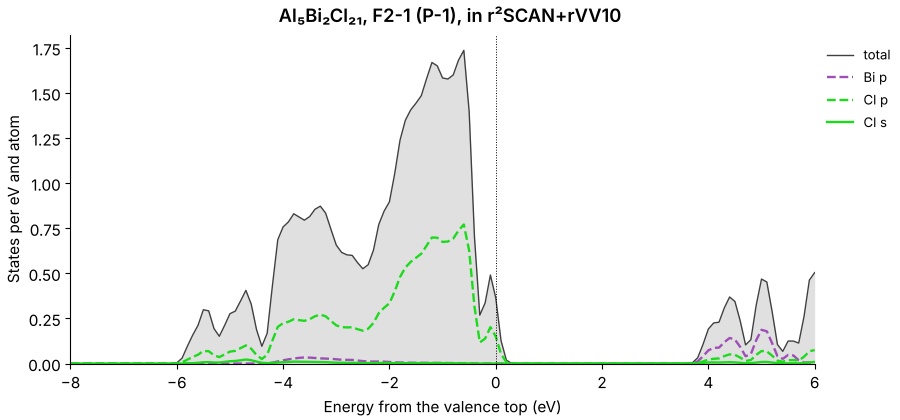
Density of states of F2-1, smeared by 0.1 eV. The gap on the k-mesh is 3.91 eV. The valence top has most weight on Cl p, and the conduction bottom on Bi p. No bands along a path were calculated for this cell of 56 atoms.

F2-2, an ordering of polymorph F2, has 56 atoms in the cell that was calculated.
Its relaxation, from the learned potential's structure, with the volume in Å³/atom, the pressure in GPa, the largest force in eV/Å and the energy in meV/atom above the last step's:
24.611 +0.86 0.279 +1.64
25.082 +0.53 0.270 +1.59
24.828 +0.11 0.072 +0.15
24.863 +0.03 0.024 0.00
Relaxed:
P-1; a 10.523, b 10.876, c 12.777, α 101.4, β 97.8, γ 99.5
Al 2i 0.532 0.975 0.741
Al 2i 0.205 0.975 0.736
Al 2i 0.098 0.233 0.874
Al 2i 0.770 0.234 0.875
Al 2i 0.665 0.501 0.000
Bi 2i 0.979 0.673 0.574
Bi 2i 0.395 0.329 0.415
Cl 2i 0.614 0.893 0.298
Cl 2i 0.800 0.816 0.526
Cl 2i 0.946 0.353 0.823
Cl 2i 0.732 0.631 0.171
Cl 2i 0.367 0.629 0.171
Cl 2i 0.706 0.109 0.700
Cl 2i 0.939 0.891 0.301
Cl 2i 0.788 0.541 0.650
Cl 2i 0.197 0.636 0.953
Cl 2i 0.838 0.126 0.445
Cl 2i 0.520 0.135 0.440
Cl 2i 0.834 0.639 0.953
Cl 2i 0.354 0.852 0.786
Cl 2i 0.510 0.617 0.945
Cl 2i 0.768 0.907 0.086
Cl 2i 0.438 0.464 0.622
Cl 2i 0.114 0.497 0.626
Cl 2i 0.400 0.903 0.083
Cl 2i 0.922 0.115 0.926
Cl 2i 0.339 0.168 0.215
Cl 2i 0.040 0.826 0.774
Al has 6 Cl at 2.30–2.35 Å; Bi has 6 Cl at 2.66–2.79 Å.
By those neighbours, the Al polyhedra share edges with one another and form chains; the Bi polyhedra share edges with one another and form chains. All the bonds between cations and anions together form sheets.

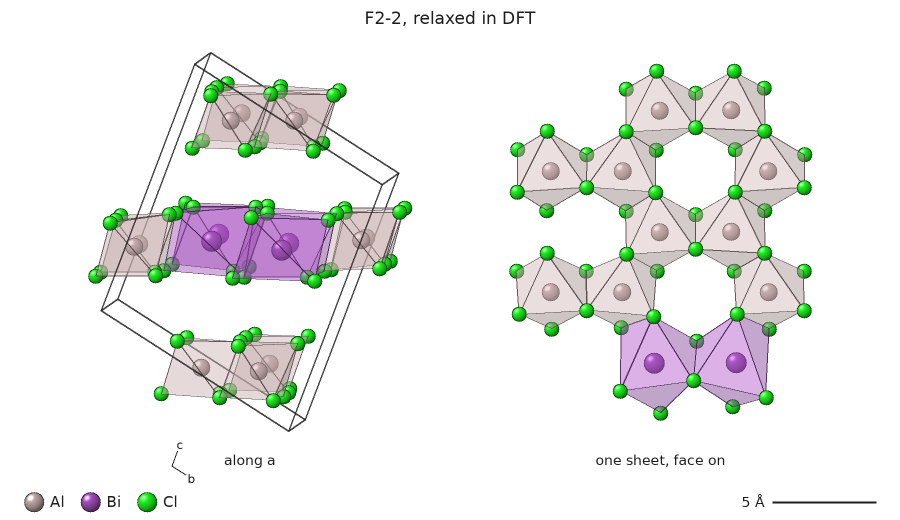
F2-2, relaxed in DFT, seen along a (left) and as one sheet, face on (right), with its conventional cell outlined. Polyhedra are drawn round Al and Bi.

Volume 24.86 Å³/atom. Energy +2.6 meV/atom above DFT's lowest, where the learned potential had +0.4 above its own lowest of these.
On the final k-mesh, 3×3×2, the largest force is 0.024 eV/Å.
The gap is 3.99 eV, and the smallest direct one 4.05 eV.
The valence top lies at k = (0.333, 0.333, 0.500) in the calculated cell's axes, and is 75% Cl p and 24% Bi s. Its inverse masses along x, y and z are 0.38, 0.37 and 0.02 per electron mass.
The conduction bottom lies at k = (0.000, 0.000, 0.500) in the calculated cell's axes, and is 70% Bi p, 20% Cl p and 8% Cl s. Its inverse masses along x, y and z are 0.78, 0.09 and 0.08 per electron mass.
The relaxation and the bands in r²SCAN+rVV10 took 50.22 CPU core-hours.
In our DFT code, on that code's own k-mesh, r²SCAN without rVV10 gives a gap of 4.02 eV and the hybrid with 30.7% exact exchange 5.90 eV. That share is 1/ε∞, with ε∞ = 3.25 from r²SCAN's linear response for F1-1, since this one's own ε∞ wasn't calculated. Adding the shift gives 5.87 eV.
The density of states per eV and atom, smeared by 0.1 eV, against the energy in eV from the valence top. An orbital's share counts only what lies in the atoms' spheres. Energies with no states are left out. Columns: total, Al s, Cl p, Bi s, Bi p.
-6.0: 0.01 0.00 0.00 0.00 0.00
-5.8: 0.10 0.02 0.02 0.00 0.00
-5.6: 0.22 0.03 0.05 0.00 0.00
-5.4: 0.32 0.04 0.08 0.00 0.00
-5.2: 0.19 0.02 0.04 0.00 0.00
-5.0: 0.12 0.01 0.03 0.00 0.00
-4.8: 0.38 0.04 0.09 0.00 0.00
-4.6: 0.37 0.04 0.09 0.00 0.00
-4.4: 0.10 0.01 0.03 0.00 0.00
-4.2: 0.42 0.00 0.12 0.00 0.00
-4.0: 0.76 0.00 0.22 0.00 0.02
-3.8: 0.84 0.00 0.25 0.00 0.03
-3.6: 0.79 0.00 0.23 0.00 0.03
-3.4: 0.88 0.00 0.27 0.00 0.03
-3.2: 0.81 0.00 0.26 0.00 0.03
-3.0: 0.65 0.00 0.21 0.00 0.03
-2.8: 0.62 0.00 0.21 0.00 0.02
-2.6: 0.56 0.00 0.19 0.00 0.02
-2.4: 0.58 0.00 0.21 0.00 0.01
-2.2: 0.76 0.00 0.28 0.00 0.01
-2.0: 0.88 0.00 0.33 0.00 0.01
-1.8: 1.23 0.00 0.48 0.00 0.00
-1.6: 1.37 0.00 0.55 0.00 0.00
-1.4: 1.53 0.00 0.63 0.00 0.00
-1.2: 1.72 0.00 0.72 0.00 0.00
-1.0: 1.65 0.00 0.70 0.00 0.00
-0.8: 1.51 0.00 0.65 0.00 0.00
-0.6: 1.72 0.00 0.76 0.00 0.00
-0.4: 0.68 0.00 0.31 0.00 0.00
-0.2: 0.35 0.00 0.14 0.04 0.00
0.0: 0.37 0.00 0.15 0.05 0.00
0.2: 0.02 0.00 0.01 0.00 0.00
3.8: 0.01 0.00 0.00 0.00 0.00
4.0: 0.13 0.00 0.01 0.00 0.05
4.2: 0.34 0.00 0.04 0.00 0.13
4.4: 0.38 0.00 0.05 0.00 0.15
4.6: 0.21 0.00 0.03 0.00 0.08
4.8: 0.13 0.00 0.02 0.00 0.05
5.0: 0.36 0.00 0.05 0.00 0.14
5.2: 0.22 0.00 0.04 0.00 0.09
5.4: 0.12 0.00 0.02 0.00 0.05
5.6: 0.22 0.01 0.04 0.00 0.08
5.8: 0.36 0.08 0.05 0.00 0.02
6.0: 0.49 0.12 0.07 0.00 0.01

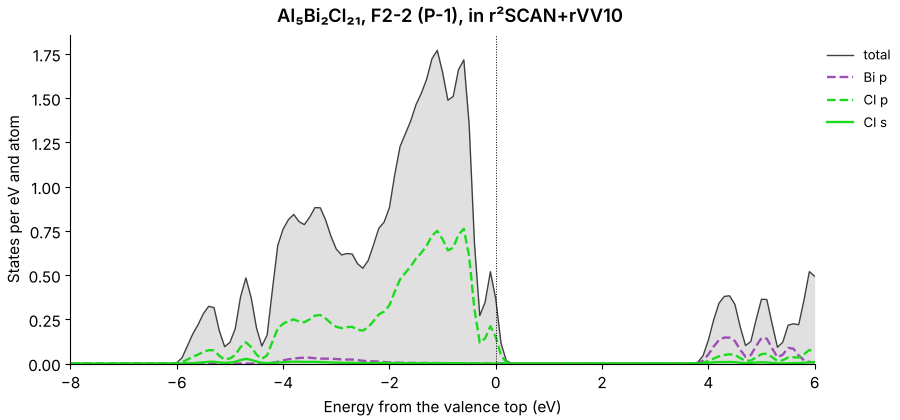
Density of states of F2-2, smeared by 0.1 eV. The gap on the k-mesh is 3.99 eV. The valence top has most weight on Cl p, and the conduction bottom on Bi p. No bands along a path were calculated for this cell of 56 atoms.
